# The orderings of Co3Mo5F26 on framework F3

The nominal charges in Co3Mo5F26 are Co +2, Mo +4 and F -1. This lists ways in which its elements can be arranged on one framework, each relaxed, atoms and cell together. These energies come from a learned interatomic potential, not from DFT, and are for static structures at zero pressure.

Framework F3 was taken from state S18. In its cell of 34 atoms, Co and Mo share sites, which gives 56 arrangements. With the shared sites taken as alike it has space group C2/m, and 4 symmetry operations map the cell on itself. Symmetry leaves 28 distinct ones, and all were relaxed.

The mean cell, in Å and degrees: a 7.705, b 7.706, c 9.374, α 112.9, β 113.0, γ 93.0
Its other atoms, in fractional coordinates:
F 0.641 0.105 0.266
F 0.500 0.171 0.509
F 0.201 0.750 0.267
F 0.084 0.484 0.263
F 0.363 0.855 0.746
F 0.519 0.801 0.532
F 0.878 0.367 0.775
F 0.711 0.484 0.524
F 0.064 0.225 0.994
F 0.930 0.725 0.000
F 0.754 0.038 0.000
F 0.252 0.924 0.015
F 0.015 0.301 0.525
F 0.393 0.355 0.771
F 0.189 0.988 0.524
F 0.332 0.495 0.532
F 0.002 0.672 0.514
F 0.744 0.709 0.266
F 0.817 0.998 0.535
F 0.519 0.530 0.271
F 0.247 0.532 0.996
F 0.753 0.422 0.009
F 0.453 0.226 0.007
F 0.544 0.728 0.991
F 0.124 0.114 0.264
F 0.883 0.845 0.749
The shared sites:
1 0.760 0.238 0.523
2 0.001 0.978 0.004
3 0.519 0.498 0.038
4 0.242 0.720 0.484
5 0.500 0.979 0.002
6 0.020 0.497 0.040
7 0.740 0.718 0.483
8 0.260 0.238 0.522

Each line gives the elements on the shared sites in that order, the space group before relaxing if it isn't P1, the number of arrangements that symmetry makes the same as this one, the relaxed volume in Å³/atom, and the energy in meV per atom above the lowest state of Co3Mo5F26 that the search found. 

Mo Mo Co Co Mo Mo Mo Co, C2, ×2, 13.70, +64.6
Mo Mo Mo Co Co Co Mo Mo, C2, ×2, 13.61, +65.0
Mo Co Mo Co Mo Co Mo Mo, C2, ×2, 13.54, +84.9
Co Co Co Mo Mo Mo Mo Mo, C2, ×2, 13.41, +7.0
Co Mo Co Mo Co Mo Mo Mo, C2, ×2, 13.41, +46.4
Mo Mo Co Mo Mo Co Mo Co, C2, ×2, 13.20, +51.1
Mo Mo Mo Mo Co Co Mo Co, C2, ×2, 13.45, +10.5
Co Co Mo Mo Co Mo Mo Mo, C2, ×2, 13.10, +26.7
Mo Co Co Mo Co Mo Mo Mo, C2, ×2, 13.03, +70.7
Mo Mo Co Co Mo Mo Co Mo, C2, ×2, 13.24, +63.9
Mo Co Mo Co Mo Mo Mo Co, C2, ×2, 13.51, +55.6
Mo Mo Mo Co Co Mo Mo Co, C2, ×2, 13.37, +41.8
Mo Mo Co Co Mo Co Mo Mo, C2, ×2, 13.46, +56.7
Co Mo Co Mo Mo Co Mo Mo, C2, ×2, 13.31, +52.3
Mo Mo Co Mo Co Mo Mo Co, C2, ×2, 13.47, +40.2
Mo Co Co Mo Mo Mo Mo Co, C2, ×2, 13.13, +25.1
Mo Co Mo Mo Co Co Mo Mo, C2, ×2, 13.12, +76.1
Mo Co Mo Co Co Mo Mo Mo, C2, ×2, 13.16, +45.1
Co Mo Co Co Mo Mo Mo Mo, C2, ×2, 13.44, +22.0
Co Mo Mo Co Co Mo Mo Mo, C2, ×2, 13.21, +25.8
Mo Mo Co Co Co Mo Mo Mo, C2, ×2, 13.52, +65.5
Mo Co Co Co Mo Mo Mo Mo, C2, ×2, 12.96, +14.1
Mo Mo Co Mo Co Mo Co Mo, C2, ×2, 13.45, +75.3
Mo Co Mo Mo Co Mo Mo Co, C2, ×2, 13.08, +26.7
Mo Co Co Mo Mo Co Mo Mo, C2, ×2, 13.46, +72.2
Mo Mo Co Mo Co Co Mo Mo, C2, ×2, 13.28, +68.3
Co Mo Co Mo Mo Mo Mo Co, C2, ×2, 13.17, +45.1
Mo Co Co Mo Mo Mo Co Mo, C2, ×2, 13.52, +65.4

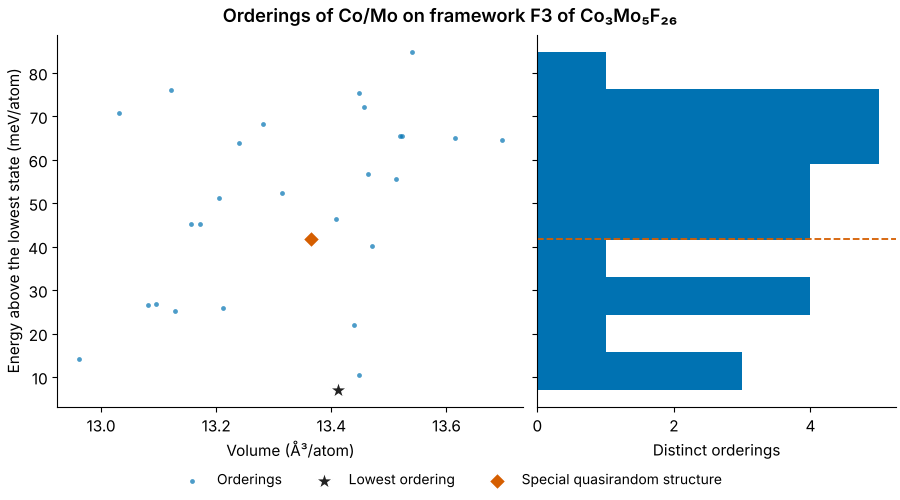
The 28 distinct orderings of Co/Mo in the 34-atom cell of framework F3 lie from +7.0 to +84.9 meV/atom once relaxed. The special quasirandom structure lies at +41.8. The mean over all arrangements is +48.7.
